# Bound pairs of defects: AlAg10B5Se6S8, polymorph F1

The nominal charges in AlAg10B5Se6S8 are Al +3, Ag +1, B +3, Se -2 and S -2.

Defects of opposite charge attract, and two antisites that undo each other can sit side by side. So the cheapest neutral exchanges or pairs of vacancies were put in one cell and relaxed, the first on its chosen site and the second on the nearest site of its kind. A vacancy near its own interstitial wasn't tried. Such a pair may heal, but where it doesn't it can be much cheaper than the two apart. Such a cell is neutral, but its dipole still meets its images. That is taken away as for two point charges, of the size that the two have when apart, in the static permittivity, and half of it joins the error bar, taken at their nominal charges if those are larger.

The supercell of 60 atoms, the settings of VASP's r²SCAN+rVV10, the formation energy and the crystal's chemical potentials are those of the native point defects. There the perfect cell's energy was −821.2556 eV, and HSE06's band edges gave E_v = 3.940 eV and a gap of 1.79 eV.

## The S-on-Se antisite with the Se-on-S antisite

The two sites are 3.18 Å apart in the perfect crystal. VASP printed this energy after each step of the relaxation, in eV, and then these last iterations.

```
   1 F= -.82031776E+03 E0= -.82031776E+03  d E =-.414595E-12
   1 F= -.82084698E+03 E0= -.82084698E+03  d E =-.820847E+03
   2 F= -.82089752E+03 E0= -.82089752E+03  d E =-.820898E+03
   3 F= -.82094654E+03 E0= -.82094654E+03  d E =-.820947E+03
   4 F= -.82094891E+03 E0= -.82094891E+03  d E =-.820949E+03
   5 F= -.82095458E+03 E0= -.82095458E+03  d E =-.820955E+03
   1 F= -.82095638E+03 E0= -.82095638E+03  d E =-.896828E-18
   1 F= -.82095587E+03 E0= -.82095587E+03  d E =-.929835E-19
   1 F= -.82095542E+03 E0= -.82095542E+03  d E =-.169803E-19
   1 F= -.82095604E+03 E0= -.82095604E+03  d E =-.978218E-21

       N       E                     dE             d eps       ncg     rms          rms(c)
...
DAV:   3    -0.820941127124E+03    0.49373E-01   -0.39787E-01   488   0.146E+00    0.135E+00
DAV:   4    -0.820955599816E+03   -0.14473E-01   -0.15075E-01   544   0.787E-01    0.886E-01
DAV:   5    -0.820956690943E+03   -0.10911E-02   -0.11295E-02   480   0.290E-01    0.625E-01
DAV:   6    -0.820956218420E+03    0.47252E-03   -0.32089E-03   520   0.136E-01    0.365E-01
DAV:   7    -0.820956009476E+03    0.20894E-03   -0.21244E-03   496   0.114E-01    0.114E-01
DAV:   8    -0.820956038245E+03   -0.28770E-04   -0.32730E-04   280   0.437E-02
   1 F= -.82095604E+03 E0= -.82095604E+03  d E =-.978218E-21

  free  energy   TOTEN  =      -820.95603825 eV
  energy  without entropy=     -820.95603825  energy(sigma->0) =     -820.95603825
```

With the other k-point the same atoms gave this.

```
   1 F= -.82114696E+03 E0= -.82114696E+03  d E =-.825325E-24
```

Among the native defects, the two relaxed states gave these values.

| State | E_defect − E_perfect (eV) | Far atoms' constant (V) | E_corr (eV) | E_f against the pure elements, at E_F = 0 (eV) |
|---|---|---|---|---|
| S-on-Se antisite at 0 | 6.021 | 0.000 | 0.000 | −0.26 |
| Se-on-S antisite at 0 | −6.017 | 0.000 | 0.000 | 0.26 |

The pair's cell lies −820.9560 − (−821.2556) = 0.300 eV from the perfect one, and its largest force ended at 0.030 eV/Å. The relaxation and the second sampling of k took 12 min of wall time on 16 CPU cores. Far apart the two are cheapest at charges 0 and 0, where they cost (6.021) + (0.000) + (−6.017) + (0.000) = 0.004 eV, counting each one's difference and its correction. Their binding energy is 0.004 − (0.300) = −0.30 ± 0.01 eV, where a positive value means that they attract. The error bar covers the k-points, the corrections and the three relaxations, and leaves out strain between images and the functional. An exchange adds and removes nothing, so the pair costs 0.30 eV under any conditions.

## The Al-on-B antisite with the B-on-Al antisite

The two sites are 5.54 Å apart in the perfect crystal. VASP printed this energy after each step of the relaxation, in eV, and then these last iterations.

```
   1 F= -.81504255E+03 E0= -.81504255E+03  d E =-.112353E-16
   1 F= -.81890937E+03 E0= -.81890937E+03  d E =-.962241E-14
   1 F= -.81965059E+03 E0= -.81965059E+03  d E =-.318839E-24
   1 F= -.81994914E+03 E0= -.81994914E+03  d E =-.123829E-16
   1 F= -.81992248E+03 E0= -.81992248E+03  d E =-.127527E-16
   1 F= -.82003899E+03 E0= -.82003899E+03  d E =-.905055E-13
   1 F= -.82004459E+03 E0= -.82004459E+03  d E =-.732244E-24
   1 F= -.82006102E+03 E0= -.82006102E+03  d E =-.720915E-24
   1 F= -.82006915E+03 E0= -.82006915E+03  d E =-.336150E-26
   1 F= -.82007581E+03 E0= -.82007581E+03  d E =-.977552E-26
   1 F= -.82007813E+03 E0= -.82007813E+03  d E =-.525389E-24
   1 F= -.82008051E+03 E0= -.82008051E+03  d E =-.169476E-23
   1 F= -.82009246E+03 E0= -.82009246E+03  d E =-.170995E-25
   1 F= -.82009734E+03 E0= -.82009734E+03  d E =-.258950E-26
   1 F= -.82008189E+03 E0= -.82008189E+03  d E =-.610708E-11
   1 F= -.82009695E+03 E0= -.82009695E+03  d E =-.926484E-27
   1 F= -.82005348E+03 E0= -.82005348E+03  d E =-.607900E-23
   1 F= -.82010070E+03 E0= -.82010070E+03  d E =-.497127E-26
   1 F= -.82010167E+03 E0= -.82010167E+03  d E =-.566020E-26

       N       E                     dE             d eps       ncg     rms          rms(c)
...
DAV:   3    -0.820087452935E+03    0.59053E-01   -0.51980E-01   496   0.159E+00    0.126E+00
DAV:   4    -0.820101823474E+03   -0.14371E-01   -0.16325E-01   520   0.819E-01    0.987E-01
DAV:   5    -0.820102715865E+03   -0.89239E-03   -0.11458E-02   488   0.258E-01    0.569E-01
DAV:   6    -0.820101810587E+03    0.90528E-03   -0.34635E-03   512   0.124E-01    0.295E-01
DAV:   7    -0.820101673619E+03    0.13697E-03   -0.25479E-03   480   0.936E-02    0.106E-01
DAV:   8    -0.820101670989E+03    0.26302E-05   -0.17698E-04   272   0.422E-02
   1 F= -.82010167E+03 E0= -.82010167E+03  d E =-.566020E-26

  free  energy   TOTEN  =      -820.10167099 eV
  energy  without entropy=     -820.10167099  energy(sigma->0) =     -820.10167099
```

With the other k-point the same atoms gave this.

```
   1 F= -.82027841E+03 E0= -.82027841E+03  d E =-.540629E-16
```

Among the native defects, the two relaxed states gave these values.

| State | E_defect − E_perfect (eV) | Far atoms' constant (V) | E_corr (eV) | E_f against the pure elements, at E_F = 0 (eV) |
|---|---|---|---|---|
| Al-on-B antisite at 0 | −0.980 | 0.000 | 0.000 | −1.63 |
| B-on-Al antisite at 0 | 2.110 | 0.000 | 0.000 | 2.76 |

The pair's cell lies −820.1017 − (−821.2556) = 1.154 eV from the perfect one, and its largest force ended at 0.023 eV/Å. The relaxation and the second sampling of k took 23 min of wall time on 16 CPU cores. Far apart the two are cheapest at charges 0 and 0, where they cost (−0.980) + (0.000) + (2.110) + (0.000) = 1.130 eV, counting each one's difference and its correction. Their binding energy is 1.130 − (1.154) = −0.02 ± 0.05 eV, where a positive value means that they attract. The error bar covers the k-points, the corrections and the three relaxations, and leaves out strain between images and the functional. An exchange adds and removes nothing, so the pair costs 1.15 eV under any conditions.

## The Ag-on-Al antisite with the Al-on-Ag antisite

The two sites are 3.32 Å apart in the perfect crystal. VASP printed this energy after each step of the relaxation, in eV, and then these last iterations.

```
   1 F= -.81725199E+03 E0= -.81725199E+03  d E =-.536288E-14
   1 F= -.81846832E+03 E0= -.81846832E+03  d E =-.818468E+03
   2 F= -.81886498E+03 E0= -.81886498E+03  d E =-.818865E+03
   3 F= -.81912645E+03 E0= -.81912645E+03  d E =-.819126E+03
   4 F= -.81931906E+03 E0= -.81931906E+03  d E =-.819319E+03
   5 F= -.81947970E+03 E0= -.81947970E+03  d E =-.819480E+03
   6 F= -.81957085E+03 E0= -.81957085E+03  d E =-.819571E+03
   7 F= -.81967589E+03 E0= -.81967589E+03  d E =-.819676E+03
   8 F= -.81971385E+03 E0= -.81971385E+03  d E =-.819714E+03
   9 F= -.81974708E+03 E0= -.81974708E+03  d E =-.819747E+03
  10 F= -.81984606E+03 E0= -.81984606E+03  d E =-.819846E+03
  11 F= -.81980462E+03 E0= -.81980462E+03  d E =-.819805E+03
  12 F= -.81993960E+03 E0= -.81993960E+03  d E =-.819940E+03
  13 F= -.81995947E+03 E0= -.81995947E+03  d E =-.819959E+03
  14 F= -.82005706E+03 E0= -.82005706E+03  d E =-.820057E+03
  15 F= -.82010455E+03 E0= -.82010455E+03  d E =-.820105E+03
  16 F= -.82010647E+03 E0= -.82010647E+03  d E =-.820106E+03
  17 F= -.82017920E+03 E0= -.82017920E+03  d E =-.820179E+03
  18 F= -.82018484E+03 E0= -.82018484E+03  d E =-.820185E+03
  19 F= -.82020696E+03 E0= -.82020696E+03  d E =-.820207E+03
  20 F= -.82021596E+03 E0= -.82021596E+03  d E =-.820216E+03
  21 F= -.82022808E+03 E0= -.82022808E+03  d E =-.820228E+03
  22 F= -.82023418E+03 E0= -.82023418E+03  d E =-.820234E+03
  23 F= -.82023911E+03 E0= -.82023911E+03  d E =-.820239E+03
  24 F= -.82024283E+03 E0= -.82024283E+03  d E =-.820243E+03
  25 F= -.82024612E+03 E0= -.82024612E+03  d E =-.820246E+03
  26 F= -.82024927E+03 E0= -.82024927E+03  d E =-.820249E+03
  27 F= -.82024843E+03 E0= -.82024843E+03  d E =-.820248E+03
  28 F= -.82025197E+03 E0= -.82025197E+03  d E =-.820252E+03
  29 F= -.82025060E+03 E0= -.82025060E+03  d E =-.820251E+03
  30 F= -.82025349E+03 E0= -.82025349E+03  d E =-.820253E+03
  31 F= -.82024750E+03 E0= -.82024750E+03  d E =-.820248E+03
  32 F= -.82025425E+03 E0= -.82025425E+03  d E =-.820254E+03
  33 F= -.82025176E+03 E0= -.82025176E+03  d E =-.820252E+03
   1 F= -.82025341E+03 E0= -.82025341E+03  d E =-.262106E-11

       N       E                     dE             d eps       ncg     rms          rms(c)
DAV:   1    -0.820353369688E+03   -0.82035E+03   -0.58547E+00   464   0.528E+00    0.268E+00
DAV:   2    -0.820266784341E+03    0.86585E-01   -0.38069E-01   456   0.243E+00    0.958E-01
DAV:   3    -0.820251372407E+03    0.15412E-01   -0.11397E-01   496   0.803E-01    0.518E-01
DAV:   4    -0.820253375554E+03   -0.20031E-02   -0.32403E-02   528   0.383E-01    0.323E-01
DAV:   5    -0.820253461741E+03   -0.86187E-04   -0.24135E-03   480   0.185E-01    0.213E-01
DAV:   6    -0.820253411188E+03    0.50553E-04   -0.63116E-04   376   0.667E-02
   1 F= -.82025341E+03 E0= -.82025341E+03  d E =-.262106E-11

  free  energy   TOTEN  =      -820.25341119 eV
  energy  without entropy=     -820.25341119  energy(sigma->0) =     -820.25341119
```

With the other k-point the same atoms gave this.

```
   1 F= -.82043450E+03 E0= -.82043450E+03  d E =-.141484E-18
```

Among the native defects, the two relaxed states gave these values.

| State | E_defect − E_perfect (eV) | Far atoms' constant (V) | E_corr (eV) | E_f against the pure elements, at E_F = 0 (eV) |
|---|---|---|---|---|
| Ag-on-Al antisite at −2 | −2.346 | −0.059 | 0.462 | 4.60 |
| Al-on-Ag antisite at +2 | 3.963 | 0.029 | 0.523 | −2.00 |

The pair's cell lies −820.2534 − (−821.2556) = 1.002 eV from the perfect one, and its largest force ended at 0.048 eV/Å. The relaxation and the second sampling of k took 27 min of wall time on 16 CPU cores. Far apart the two are cheapest at charges −2 and +2, where they cost (−2.346) + (0.462) + (3.963) + (0.523) = 2.602 eV, counting each one's difference and its correction. Two such point charges attract by 1.248 eV among their images and by 1.199 eV alone, so +0.050 eV is added to the pair's cell. Their binding energy is 2.602 − (1.052) = 1.55 ± 0.29 eV, where a positive value means that they attract. The error bar covers the k-points, the corrections and the three relaxations, and leaves out strain between images and the functional. An exchange adds and removes nothing, so the pair costs 1.05 eV under any conditions.

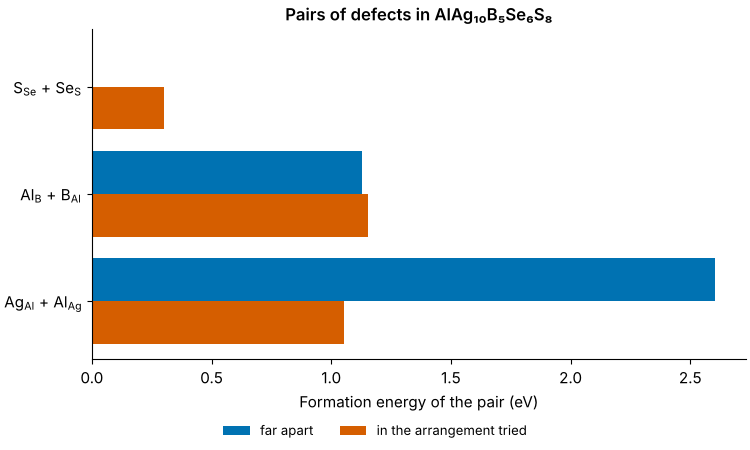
Each neutral pair's formation energy with its two defects far apart, and with the second on the nearest site of its kind to the first one's chosen site, which needn't be the closest pair in the crystal. The difference is their binding energy. A subscript is the site.

One arrangement of each pair was tried: the first defect on its chosen site, and the second on the nearest to that, which needn't be its own best. Another may bind more strongly.
